# The melt: density, structure, diffusion, conductivity and viscosity: MgCu2Se3O8, polymorph S2

The nominal charges in MgCu2Se3O8 are Mg +2, Cu +1, Se +4 and O -2.

Classical molecular dynamics of the melt in a learned interatomic potential, with diffusion from mean squared displacements and viscosity from the Green–Kubo relation. A melt has no memory of a polymorph, so this holds for the composition. The box holds 224 atoms for 82 ps, so the melt cannot part into two liquids or lose a gas as a real one might, and diffusion in so small a box is somewhat too slow. The nuclei are classical, and the potential has no explicit electrons.

A box of 224 atoms was melted at 1560 K and drawn out into a cube. Copies were run at 1.05, 1.2 and 1.35 times 1010 K, a working value that was set from the runs on polymorph S2 and is not a melting point. Each settled for 12 ps and was measured for 20 ps at zero pressure, and then ran for 50 ps at its mean volume with a weak thermostat. The time step was 2 fs.

A run is left out if it swelled to over 2.5 times the volume of the crystal at rest, as when something boils off, or if its volume drifted steadily by over 6% from the first three tenths of the measured stretch to the last three. So is any run hotter than one that swelled.

| T (K) | Volume over the crystal's | Drift (%) | Kept |
| --- | --- | --- | --- |
| 1060 | 1.24 ± 0.02 | -1.9 | yes |
| 1210 | 1.27 ± 0.01 | 1.7 | yes |
| 1360 | 1.37 ± 0.01 | 1.0 | yes |

## Density and heat capacity

The enthalpy is measured from the crystal at rest, whose volume is 13.69 Å³ per atom. Errors are from five blocks, and are doubled, since a melt's blocks are correlated. The density is 1.66054 × 36.879/V, where 36.879 is the mean atomic mass.

| T set (K) | T found (K) | Enthalpy (meV/atom) | V (Å³/atom) | Density (g/cm³) |
| --- | --- | --- | --- | --- |
| 1060 | 1056 | 356.9 ± 5.8 | 16.92 ± 0.24 | 3.618 ± 0.052 |
| 1210 | 1209 | 416.4 ± 5.6 | 17.43 ± 0.19 | 3.513 ± 0.039 |
| 1360 | 1413 | 488.5 ± 7.7 | 18.82 ± 0.15 | 3.255 ± 0.027 |

A melt that is still settling, or boiling, shows a drift. These are successive tenths of each measured stretch, as the enthalpy and V.

| Tenth | 1060 K | 1210 K | 1360 K |
| --- | --- | --- | --- |
| 1 | 362.5, 17.10 | 415.5, 17.13 | 486.1, 18.57 |
| 2 | 357.1, 16.83 | 409.6, 17.78 | 485.4, 18.88 |
| 3 | 357.0, 16.85 | 413.8, 17.29 | 478.4, 19.18 |
| 4 | 356.1, 16.85 | 408.7, 16.95 | 489.6, 18.50 |
| 5 | 353.8, 17.19 | 412.2, 17.20 | 498.7, 18.70 |
| 6 | 351.8, 17.53 | 415.7, 17.46 | 505.1, 18.46 |
| 7 | 348.3, 17.08 | 423.0, 17.47 | 477.9, 18.66 |
| 8 | 350.3, 16.55 | 412.3, 17.77 | 481.2, 19.12 |
| 9 | 367.6, 16.71 | 429.7, 17.30 | 495.0, 19.34 |
| 10 | 364.5, 16.55 | 423.7, 17.99 | 487.9, 18.75 |

A straight line's slope is Σ (T − T̄) y / Σ (T − T̄)², with the temperatures found, and its error is from the points' errors or their scatter, whichever is larger. With y = ln V the expansion is 19.31/64158 = 301 ± 51 × 10⁻⁶/K, and with y the enthalpy the heat capacity is 23606/64158 = 0.3679 meV/K per atom, or 4.27 ± 0.32 k.

## Structure

g(r) is the density of one element's atoms at a distance r from another's, over their mean density. It was gathered in steps of 0.05 Å, and is printed in steps of 0.1 Å from the first that isn't empty.

At 1060 K:

| r (Å) | O–O | O–Mg | O–Cu | O–Se | Mg–Mg | Mg–Cu | Mg–Se | Cu–Cu | Cu–Se | Se–Se |
| --- | --- | --- | --- | --- | --- | --- | --- | --- | --- | --- |
| 1.45 | 0 | 0 | 0 | 0.01 | 0 | 0 | 0 | 0 | 0 | 0 |
| 1.55 | 0 | 0 | 0 | 1.53 | 0 | 0 | 0 | 0 | 0 | 0 |
| 1.65 | 0 | 0.01 | 0.07 | 10.32 | 0 | 0 | 0 | 0 | 0 | 0 |
| 1.75 | 0 | 0.42 | 1.09 | 7.94 | 0 | 0 | 0 | 0 | 0 | 0 |
| 1.85 | 0 | 2.89 | 3.77 | 2.40 | 0 | 0 | 0 | 0 | 0 | 0 |
| 1.95 | 0 | 6.54 | 4.35 | 0.71 | 0 | 0 | 0 | 0 | 0.01 | 0 |
| 2.05 | 0 | 6.66 | 2.91 | 0.21 | 0 | 0 | 0 | 0.01 | 0.01 | 0 |
| 2.15 | 0 | 4.61 | 1.68 | 0.09 | 0 | 0 | 0 | 0.04 | 0.25 | 0 |
| 2.25 | 0.05 | 2.65 | 1.07 | 0.05 | 0 | 0 | 0 | 0.15 | 0.42 | 0 |
| 2.35 | 0.34 | 1.46 | 0.82 | 0.04 | 0 | 0 | 0 | 0.65 | 0.45 | 0 |
| 2.45 | 1.14 | 0.89 | 0.62 | 0.07 | 0 | 0 | 0 | 0.90 | 0.36 | 0 |
| 2.55 | 2.05 | 0.63 | 0.62 | 0.13 | 0 | 0.07 | 0.06 | 1.45 | 0.41 | 0 |
| 2.65 | 2.54 | 0.40 | 0.58 | 0.19 | 0 | 0.11 | 0.25 | 1.49 | 0.58 | 0 |
| 2.75 | 2.09 | 0.36 | 0.61 | 0.30 | 0.12 | 0.17 | 0.92 | 1.45 | 0.97 | 0.01 |
| 2.85 | 1.60 | 0.33 | 0.65 | 0.35 | 0.16 | 0.54 | 1.38 | 1.56 | 1.59 | 0.07 |
| 2.95 | 1.32 | 0.31 | 0.72 | 0.42 | 0.67 | 0.79 | 1.87 | 1.57 | 2.09 | 0.26 |
| 3.05 | 1.21 | 0.37 | 0.70 | 0.50 | 1.03 | 1.07 | 2.03 | 1.49 | 2.60 | 0.52 |
| 3.15 | 1.17 | 0.43 | 0.76 | 0.59 | 1.38 | 1.26 | 2.71 | 1.55 | 2.65 | 0.65 |
| 3.25 | 1.08 | 0.50 | 0.80 | 0.64 | 1.93 | 1.31 | 3.63 | 1.57 | 2.51 | 0.83 |
| 3.35 | 1.01 | 0.61 | 0.86 | 0.73 | 1.69 | 1.36 | 3.73 | 1.40 | 2.18 | 0.84 |
| 3.45 | 0.96 | 0.69 | 0.88 | 0.80 | 1.64 | 1.54 | 3.54 | 1.26 | 1.72 | 0.73 |
| 3.55 | 0.92 | 0.76 | 0.94 | 0.86 | 1.91 | 1.54 | 2.48 | 1.44 | 1.31 | 0.73 |
| 3.65 | 0.92 | 0.87 | 0.96 | 0.90 | 1.88 | 1.45 | 1.63 | 1.27 | 1.08 | 0.75 |
| 3.75 | 0.92 | 0.95 | 0.99 | 0.97 | 1.47 | 1.41 | 0.96 | 1.13 | 0.95 | 0.87 |
| 3.85 | 0.88 | 1.03 | 1.02 | 1.04 | 1.62 | 1.24 | 0.62 | 1.16 | 0.87 | 1.07 |
| 3.95 | 0.83 | 1.03 | 1.03 | 1.12 | 1.15 | 1.05 | 0.57 | 0.99 | 0.82 | 1.13 |
| 4.05 | 0.80 | 1.14 | 1.08 | 1.20 | 1.00 | 0.87 | 0.47 | 0.89 | 0.80 | 1.16 |
| 4.15 | 0.79 | 1.19 | 1.11 | 1.30 | 0.94 | 0.92 | 0.48 | 0.97 | 0.80 | 1.21 |
| 4.25 | 0.81 | 1.16 | 1.20 | 1.39 | 0.75 | 0.88 | 0.51 | 0.90 | 0.79 | 1.19 |
| 4.35 | 0.83 | 1.33 | 1.20 | 1.35 | 0.83 | 0.84 | 0.48 | 0.86 | 0.81 | 1.31 |
| 4.45 | 0.84 | 1.34 | 1.18 | 1.31 | 0.68 | 0.84 | 0.56 | 0.93 | 0.77 | 1.27 |
| 4.55 | 0.89 | 1.31 | 1.09 | 1.26 | 0.65 | 0.73 | 0.54 | 0.97 | 0.82 | 1.24 |
| 4.65 | 0.94 | 1.16 | 1.00 | 1.23 | 0.64 | 0.83 | 0.60 | 0.86 | 0.76 | 1.26 |
| 4.75 | 0.98 | 1.02 | 1.02 | 1.18 | 0.69 | 0.76 | 0.59 | 0.84 | 0.76 | 1.26 |
| 4.85 | 1.04 | 0.94 | 0.97 | 1.11 | 0.68 | 0.87 | 0.63 | 0.91 | 0.77 | 1.26 |
| 4.95 | 1.06 | 0.87 | 0.93 | 1.09 | 0.71 | 0.84 | 0.67 | 0.89 | 0.80 | 1.24 |
| 5.05 | 1.08 | 0.83 | 0.95 | 1.05 | 0.67 | 0.92 | 0.68 | 0.89 | 0.81 | 1.29 |
| 5.15 | 1.11 | 0.80 | 0.94 | 1.03 | 0.71 | 0.97 | 0.74 | 0.97 | 0.87 | 1.29 |
| 5.25 | 1.14 | 0.82 | 0.93 | 1.00 | 0.83 | 0.84 | 0.75 | 1.00 | 0.85 | 1.23 |
| 5.35 | 1.14 | 0.80 | 0.93 | 1.00 | 0.87 | 1.03 | 0.90 | 1.05 | 0.88 | 1.19 |
| 5.45 | 1.11 | 0.84 | 0.93 | 0.97 | 0.81 | 0.98 | 0.92 | 1.07 | 0.92 | 1.19 |
| 5.55 | 1.09 | 0.81 | 0.94 | 0.95 | 0.94 | 1.09 | 0.94 | 0.94 | 0.93 | 1.18 |
| 5.65 | 1.06 | 0.82 | 0.90 | 0.95 | 0.93 | 1.04 | 0.95 | 1.05 | 0.98 | 1.14 |
| 5.75 | 1.04 | 0.81 | 0.93 | 0.93 | 1.03 | 1.02 | 1.03 | 1.00 | 0.99 | 1.12 |
| 5.85 | 1.01 | 0.88 | 0.96 | 0.95 | 1.01 | 1.09 | 1.15 | 1.11 | 1.00 | 1.12 |
| 5.95 | 1.00 | 0.91 | 0.97 | 0.95 | 1.11 | 1.04 | 1.16 | 1.02 | 1.06 | 1.05 |

At 1210 K:

| r (Å) | O–O | O–Mg | O–Cu | O–Se | Mg–Mg | Mg–Cu | Mg–Se | Cu–Cu | Cu–Se | Se–Se |
| --- | --- | --- | --- | --- | --- | --- | --- | --- | --- | --- |
| 1.55 | 0 | 0 | 0 | 1.74 | 0 | 0 | 0 | 0 | 0 | 0 |
| 1.65 | 0 | 0.04 | 0.11 | 10.31 | 0 | 0 | 0 | 0 | 0 | 0 |
| 1.75 | 0 | 0.59 | 1.37 | 8.09 | 0 | 0 | 0 | 0 | 0 | 0 |
| 1.85 | 0 | 3.57 | 3.95 | 2.49 | 0 | 0 | 0 | 0 | 0 | 0 |
| 1.95 | 0 | 6.53 | 4.09 | 0.83 | 0 | 0 | 0 | 0 | 0 | 0 |
| 2.05 | 0 | 6.37 | 2.85 | 0.26 | 0 | 0 | 0 | 0.01 | 0 | 0 |
| 2.15 | 0.01 | 4.21 | 1.69 | 0.11 | 0 | 0 | 0 | 0.05 | 0.03 | 0 |
| 2.25 | 0.06 | 2.39 | 1.12 | 0.06 | 0 | 0 | 0 | 0.22 | 0.07 | 0 |
| 2.35 | 0.36 | 1.43 | 0.85 | 0.04 | 0 | 0.01 | 0 | 0.44 | 0.13 | 0 |
| 2.45 | 1.10 | 0.89 | 0.71 | 0.07 | 0 | 0.02 | 0 | 0.81 | 0.21 | 0.01 |
| 2.55 | 2.00 | 0.64 | 0.68 | 0.12 | 0.03 | 0.05 | 0.06 | 1.12 | 0.32 | 0.03 |
| 2.65 | 2.30 | 0.50 | 0.65 | 0.20 | 0 | 0.12 | 0.30 | 1.15 | 0.59 | 0.03 |
| 2.75 | 2.05 | 0.38 | 0.65 | 0.29 | 0.13 | 0.33 | 0.77 | 1.41 | 1.11 | 0.03 |
| 2.85 | 1.63 | 0.37 | 0.69 | 0.35 | 0.21 | 0.50 | 1.26 | 1.48 | 1.70 | 0.10 |
| 2.95 | 1.30 | 0.36 | 0.73 | 0.44 | 0.69 | 0.69 | 1.91 | 1.37 | 2.29 | 0.26 |
| 3.05 | 1.15 | 0.42 | 0.77 | 0.51 | 1.06 | 1.02 | 2.22 | 1.53 | 2.68 | 0.56 |
| 3.15 | 1.14 | 0.43 | 0.81 | 0.59 | 1.49 | 1.05 | 2.83 | 1.58 | 2.69 | 0.72 |
| 3.25 | 1.05 | 0.48 | 0.86 | 0.67 | 1.80 | 1.35 | 3.60 | 1.47 | 2.57 | 0.82 |
| 3.35 | 1.01 | 0.57 | 0.87 | 0.72 | 1.90 | 1.49 | 3.63 | 1.49 | 2.16 | 0.80 |
| 3.45 | 1.00 | 0.62 | 0.91 | 0.78 | 1.82 | 1.46 | 3.37 | 1.42 | 1.85 | 0.76 |
| 3.55 | 0.99 | 0.80 | 0.97 | 0.80 | 1.74 | 1.30 | 2.59 | 1.33 | 1.39 | 0.79 |
| 3.65 | 0.99 | 0.85 | 0.99 | 0.87 | 1.89 | 1.41 | 1.88 | 1.18 | 1.12 | 0.76 |
| 3.75 | 0.96 | 0.93 | 1.01 | 0.96 | 1.59 | 1.22 | 1.08 | 1.02 | 1.01 | 0.83 |
| 3.85 | 0.91 | 1.04 | 0.98 | 0.99 | 1.80 | 1.17 | 0.74 | 0.99 | 0.88 | 0.96 |
| 3.95 | 0.83 | 1.14 | 1.01 | 1.06 | 1.49 | 0.92 | 0.53 | 0.87 | 0.83 | 1.10 |
| 4.05 | 0.80 | 1.12 | 1.06 | 1.18 | 1.16 | 0.83 | 0.61 | 0.95 | 0.81 | 1.06 |
| 4.15 | 0.81 | 1.17 | 1.12 | 1.25 | 1.04 | 0.91 | 0.47 | 0.86 | 0.79 | 1.15 |
| 4.25 | 0.81 | 1.33 | 1.16 | 1.32 | 0.98 | 0.85 | 0.45 | 0.84 | 0.76 | 1.22 |
| 4.35 | 0.85 | 1.36 | 1.19 | 1.32 | 0.86 | 0.76 | 0.57 | 0.87 | 0.76 | 1.16 |
| 4.45 | 0.87 | 1.37 | 1.15 | 1.33 | 0.87 | 0.73 | 0.54 | 0.80 | 0.76 | 1.26 |
| 4.55 | 0.90 | 1.30 | 1.10 | 1.31 | 0.80 | 0.79 | 0.60 | 0.80 | 0.79 | 1.23 |
| 4.65 | 0.94 | 1.17 | 1.05 | 1.23 | 0.69 | 0.86 | 0.61 | 0.87 | 0.83 | 1.21 |
| 4.75 | 0.98 | 1.13 | 0.97 | 1.22 | 0.61 | 0.77 | 0.65 | 0.88 | 0.82 | 1.25 |
| 4.85 | 1.02 | 1.02 | 0.95 | 1.14 | 0.58 | 0.89 | 0.71 | 0.84 | 0.83 | 1.18 |
| 4.95 | 1.06 | 0.87 | 0.94 | 1.12 | 0.71 | 0.90 | 0.73 | 0.94 | 0.86 | 1.24 |
| 5.05 | 1.12 | 0.87 | 0.93 | 1.07 | 0.78 | 0.86 | 0.66 | 0.94 | 0.86 | 1.17 |
| 5.15 | 1.11 | 0.88 | 0.92 | 1.02 | 0.94 | 0.89 | 0.76 | 0.98 | 0.86 | 1.15 |
| 5.25 | 1.13 | 0.86 | 0.94 | 1.02 | 0.87 | 0.98 | 0.90 | 0.95 | 0.83 | 1.17 |
| 5.35 | 1.14 | 0.87 | 0.95 | 0.97 | 0.91 | 0.96 | 0.84 | 1.02 | 0.89 | 1.12 |
| 5.45 | 1.11 | 0.80 | 0.93 | 0.96 | 1.05 | 1.09 | 0.84 | 1.02 | 0.93 | 1.23 |
| 5.55 | 1.09 | 0.85 | 0.91 | 0.95 | 1.05 | 1.00 | 0.90 | 1.04 | 0.94 | 1.17 |
| 5.65 | 1.08 | 0.88 | 0.94 | 0.96 | 1.09 | 1.05 | 0.94 | 1.07 | 0.98 | 1.17 |
| 5.75 | 1.05 | 0.87 | 0.94 | 0.94 | 1.07 | 1.17 | 1.08 | 1.09 | 1.00 | 1.23 |
| 5.85 | 1.04 | 0.87 | 0.92 | 0.95 | 1.16 | 1.16 | 1.07 | 1.07 | 0.99 | 1.08 |
| 5.95 | 1.00 | 0.88 | 0.93 | 0.96 | 0.97 | 1.21 | 1.08 | 1.03 | 1.05 | 1.10 |

At 1360 K:

| r (Å) | O–O | O–Mg | O–Cu | O–Se | Mg–Mg | Mg–Cu | Mg–Se | Cu–Cu | Cu–Se | Se–Se |
| --- | --- | --- | --- | --- | --- | --- | --- | --- | --- | --- |
| 1.45 | 0 | 0 | 0 | 0.02 | 0 | 0 | 0 | 0 | 0 | 0 |
| 1.55 | 0 | 0 | 0 | 2.38 | 0 | 0 | 0 | 0 | 0 | 0 |
| 1.65 | 0 | 0.04 | 0.16 | 10.66 | 0 | 0 | 0 | 0 | 0 | 0 |
| 1.75 | 0 | 0.97 | 1.66 | 8.32 | 0 | 0 | 0 | 0 | 0 | 0 |
| 1.85 | 0 | 3.71 | 4.01 | 2.84 | 0 | 0 | 0 | 0 | 0 | 0 |
| 1.95 | 0 | 6.60 | 4.03 | 0.80 | 0 | 0 | 0 | 0 | 0 | 0 |
| 2.05 | 0 | 6.22 | 2.81 | 0.31 | 0 | 0 | 0 | 0 | 0 | 0 |
| 2.15 | 0.01 | 4.42 | 1.85 | 0.14 | 0 | 0 | 0 | 0.10 | 0.07 | 0 |
| 2.25 | 0.10 | 2.48 | 1.18 | 0.09 | 0 | 0 | 0 | 0.24 | 0.15 | 0 |
| 2.35 | 0.41 | 1.62 | 0.86 | 0.08 | 0 | 0.01 | 0 | 0.42 | 0.20 | 0 |
| 2.45 | 1.16 | 1.02 | 0.75 | 0.08 | 0 | 0.04 | 0.01 | 0.97 | 0.23 | 0 |
| 2.55 | 1.98 | 0.71 | 0.68 | 0.13 | 0 | 0.11 | 0.10 | 1.13 | 0.42 | 0.01 |
| 2.65 | 2.33 | 0.58 | 0.65 | 0.19 | 0.03 | 0.17 | 0.47 | 1.33 | 0.77 | 0.01 |
| 2.75 | 2.06 | 0.43 | 0.64 | 0.28 | 0.11 | 0.32 | 0.98 | 1.24 | 1.19 | 0.02 |
| 2.85 | 1.62 | 0.39 | 0.70 | 0.33 | 0.36 | 0.60 | 1.64 | 1.41 | 1.78 | 0.11 |
| 2.95 | 1.27 | 0.47 | 0.73 | 0.40 | 0.75 | 0.65 | 1.76 | 1.67 | 2.35 | 0.26 |
| 3.05 | 1.13 | 0.43 | 0.78 | 0.45 | 1.37 | 0.92 | 2.40 | 1.37 | 2.45 | 0.42 |
| 3.15 | 1.08 | 0.48 | 0.88 | 0.52 | 1.48 | 1.20 | 2.84 | 1.46 | 2.77 | 0.60 |
| 3.25 | 1.04 | 0.52 | 0.81 | 0.61 | 1.81 | 1.21 | 3.30 | 1.55 | 2.52 | 0.80 |
| 3.35 | 1.01 | 0.56 | 0.87 | 0.66 | 1.81 | 1.37 | 3.62 | 1.20 | 2.19 | 0.82 |
| 3.45 | 1.00 | 0.71 | 0.93 | 0.72 | 1.97 | 1.28 | 3.44 | 1.29 | 1.72 | 0.75 |
| 3.55 | 0.99 | 0.73 | 0.93 | 0.79 | 2.04 | 1.34 | 2.70 | 1.29 | 1.42 | 0.78 |
| 3.65 | 1.04 | 0.90 | 0.92 | 0.87 | 1.79 | 1.20 | 1.83 | 1.29 | 1.09 | 0.72 |
| 3.75 | 1.00 | 0.90 | 1.03 | 0.92 | 1.67 | 1.23 | 1.13 | 1.14 | 0.89 | 0.77 |
| 3.85 | 0.94 | 1.09 | 1.04 | 0.97 | 1.64 | 1.16 | 0.78 | 1.11 | 0.88 | 0.85 |
| 3.95 | 0.86 | 1.09 | 1.04 | 1.05 | 1.40 | 1.07 | 0.63 | 0.97 | 0.90 | 1.00 |
| 4.05 | 0.84 | 1.19 | 1.10 | 1.14 | 1.23 | 0.98 | 0.58 | 0.94 | 0.85 | 1.01 |
| 4.15 | 0.80 | 1.24 | 1.17 | 1.23 | 1.05 | 0.79 | 0.58 | 0.85 | 0.77 | 1.07 |
| 4.25 | 0.85 | 1.26 | 1.20 | 1.31 | 0.85 | 0.88 | 0.55 | 0.89 | 0.77 | 1.13 |
| 4.35 | 0.84 | 1.34 | 1.18 | 1.34 | 0.93 | 0.79 | 0.54 | 0.91 | 0.79 | 1.26 |
| 4.45 | 0.84 | 1.37 | 1.14 | 1.31 | 1.01 | 0.84 | 0.54 | 0.85 | 0.78 | 1.21 |
| 4.55 | 0.92 | 1.28 | 1.10 | 1.29 | 0.86 | 0.86 | 0.59 | 0.93 | 0.77 | 1.20 |
| 4.65 | 0.93 | 1.18 | 1.00 | 1.27 | 0.82 | 0.85 | 0.53 | 0.85 | 0.77 | 1.22 |
| 4.75 | 0.99 | 1.09 | 0.99 | 1.21 | 0.82 | 0.76 | 0.61 | 0.90 | 0.81 | 1.16 |
| 4.85 | 1.01 | 1.00 | 0.93 | 1.20 | 0.70 | 0.86 | 0.67 | 0.87 | 0.82 | 1.22 |
| 4.95 | 1.06 | 0.93 | 0.93 | 1.13 | 0.89 | 0.89 | 0.66 | 0.93 | 0.82 | 1.21 |
| 5.05 | 1.09 | 0.89 | 0.93 | 1.09 | 0.80 | 1.01 | 0.69 | 1.02 | 0.83 | 1.21 |
| 5.15 | 1.09 | 0.86 | 0.93 | 1.06 | 0.87 | 0.99 | 0.68 | 0.92 | 0.90 | 1.22 |
| 5.25 | 1.10 | 0.86 | 0.92 | 1.04 | 0.99 | 0.97 | 0.77 | 0.91 | 0.90 | 1.26 |
| 5.35 | 1.13 | 0.86 | 0.92 | 0.97 | 1.05 | 1.10 | 0.83 | 0.94 | 0.92 | 1.24 |
| 5.45 | 1.11 | 0.87 | 0.95 | 0.97 | 0.90 | 1.09 | 0.90 | 1.02 | 0.99 | 1.31 |
| 5.55 | 1.07 | 0.88 | 0.92 | 0.96 | 1.23 | 1.12 | 0.89 | 0.96 | 0.94 | 1.22 |
| 5.65 | 1.08 | 0.84 | 0.95 | 0.94 | 1.10 | 1.14 | 0.92 | 0.96 | 0.97 | 1.19 |
| 5.75 | 1.07 | 0.87 | 0.94 | 0.95 | 1.12 | 1.13 | 1.01 | 1.00 | 1.01 | 1.18 |
| 5.85 | 1.04 | 0.89 | 0.95 | 0.93 | 1.10 | 1.20 | 1.04 | 1.09 | 0.99 | 1.12 |
| 5.95 | 1.03 | 0.93 | 0.96 | 0.94 | 1.14 | 1.12 | 1.11 | 0.97 | 1.04 | 1.12 |

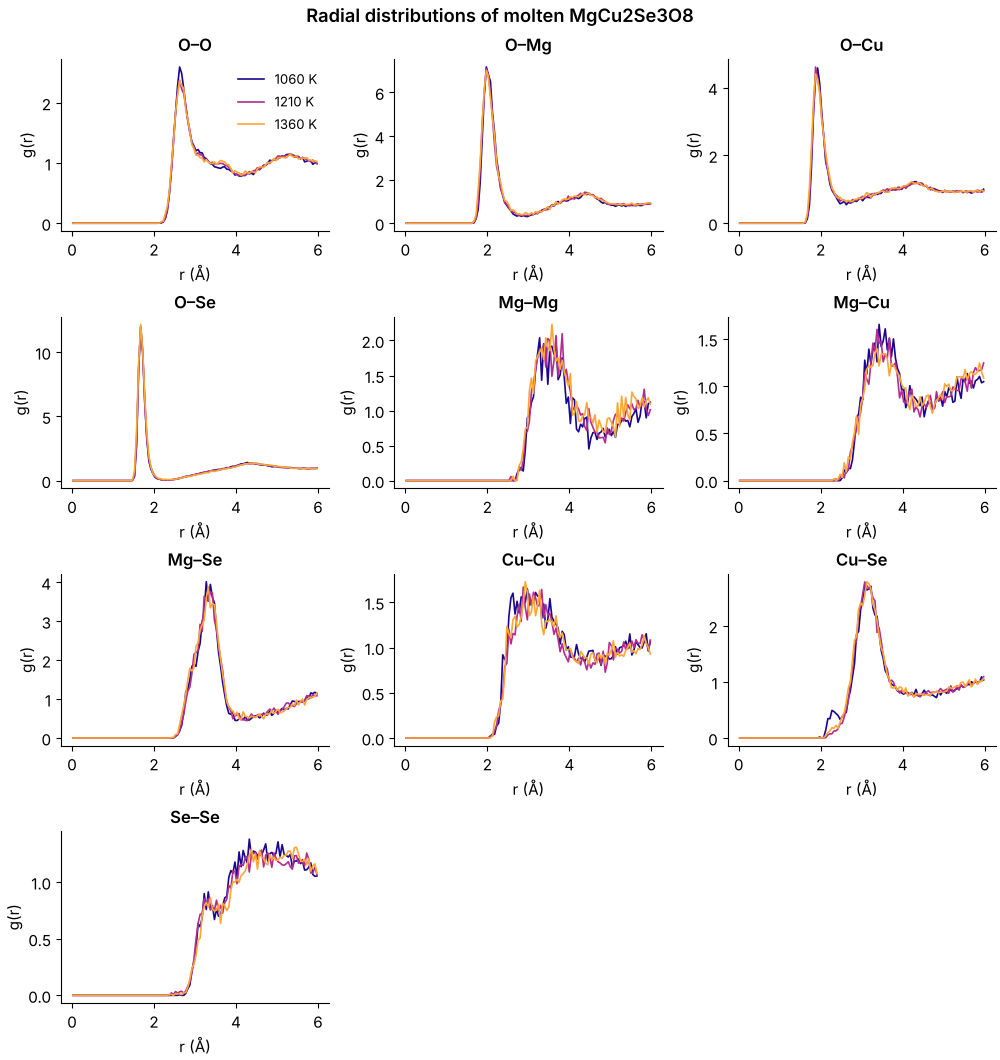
The radial distribution of each pair of elements in molten MgCu2Se3O8, at 1060, 1210 and 1360 K.

The number of neighbours is the integral of 4πr²ρ g(r) out to the minimum after the first peak, on the finer steps. A peak under 0.8 doesn't count, and a pair is left out unless g(r), smoothed, then falls to under 1 and under 0.6 of the peak within the range gathered.

| T (K) | Pair | Peak (Å) | Height | Minimum (Å) | Of the second round the first | Of the first round the second |
| --- | --- | --- | --- | --- | --- | --- |
| 1060 | O–O | 2.62 | 2.6 | 4.15 | 9.34 | 9.34 |
| 1210 | O–O | 2.62 | 2.4 | 4.15 | 9.07 | 9.07 |
| 1360 | O–O | 2.62 | 2.4 | 4.15 | 8.49 | 8.49 |
| 1060 | O–Mg | 1.98 | 7.2 | 2.95 | 0.67 | 5.34 |
| 1210 | O–Mg | 1.98 | 7.1 | 2.90 | 0.64 | 5.11 |
| 1360 | O–Mg | 1.98 | 7.0 | 2.85 | 0.61 | 4.91 |
| 1060 | O–Cu | 1.93 | 4.6 | 2.65 | 0.77 | 3.08 |
| 1210 | O–Cu | 1.88 | 4.6 | 2.70 | 0.79 | 3.17 |
| 1360 | O–Cu | 1.88 | 4.4 | 2.70 | 0.76 | 3.03 |
| 1060 | O–Se | 1.68 | 12.0 | 2.35 | 1.09 | 2.91 |
| 1210 | O–Se | 1.68 | 11.9 | 2.35 | 1.09 | 2.91 |
| 1360 | O–Se | 1.68 | 12.2 | 2.35 | 1.08 | 2.88 |
| 1060 | Mg–Mg | 3.28 | 2.0 | 4.60 | 1.54 | 1.54 |
| 1210 | Mg–Mg | 3.48 | 2.0 | 4.85 | 1.83 | 1.83 |
| 1360 | Mg–Mg | 3.58 | 2.2 | 4.85 | 1.78 | 1.78 |
| 1060 | Mg–Cu | 3.43 | 1.7 | 4.55 | 2.78 | 1.39 |
| 1210 | Mg–Cu | 3.38 | 1.6 | 4.40 | 2.32 | 1.16 |
| 1360 | Mg–Cu | 3.58 | 1.3 | 4.75 | 2.71 | 1.36 |
| 1060 | Mg–Se | 3.28 | 4.0 | 4.10 | 4.73 | 1.58 |
| 1210 | Mg–Se | 3.38 | 3.7 | 4.25 | 4.90 | 1.63 |
| 1360 | Mg–Se | 3.33 | 3.9 | 4.35 | 4.82 | 1.61 |
| 1060 | Cu–Cu | 3.18 | 1.6 | 4.75 | 3.80 | 3.80 |
| 1210 | Cu–Cu | 3.12 | 1.6 | 4.55 | 3.07 | 3.07 |
| 1360 | Cu–Cu | 2.93 | 1.7 | 4.20 | 2.34 | 2.34 |
| 1060 | Cu–Se | 3.08 | 2.7 | 4.80 | 5.84 | 3.89 |
| 1210 | Cu–Se | 3.08 | 2.8 | 4.40 | 4.69 | 3.12 |
| 1360 | Cu–Se | 3.12 | 2.8 | 4.60 | 4.82 | 3.21 |

## Diffusion

The mean squared displacement of O, in Å²:

| Time (ps) | 1060 K | 1210 K | 1360 K |
| --- | --- | --- | --- |
| 0.1 | 0.35 | 0.41 | 0.53 |
| 0.2 | 0.65 | 0.78 | 1.06 |
| 0.3 | 0.87 | 1.06 | 1.51 |
| 0.4 | 1.04 | 1.29 | 1.91 |
| 0.7 | 1.39 | 1.80 | 2.87 |
| 1.2 | 1.75 | 2.41 | 4.06 |
| 1.9 | 2.18 | 3.11 | 5.39 |
| 3.1 | 2.83 | 4.18 | 7.35 |
| 5.0 | 3.69 | 5.67 | 9.96 |
| 7.5 | 4.73 | 7.32 | 13.55 |
| 10.0 | 5.55 | 8.91 | 16.89 |
| 12.5 | 6.46 | 10.28 | 20.24 |
| 15.0 | 7.35 | 11.71 | 24.10 |
| 17.5 | 8.15 | 12.82 | 27.73 |
| 20.0 | 8.88 | 13.72 | 30.74 |

The mean squared displacement of Mg, in Å²:

| Time (ps) | 1060 K | 1210 K | 1360 K |
| --- | --- | --- | --- |
| 0.1 | 0.23 | 0.26 | 0.34 |
| 0.2 | 0.39 | 0.46 | 0.62 |
| 0.3 | 0.51 | 0.62 | 0.87 |
| 0.4 | 0.61 | 0.75 | 1.10 |
| 0.7 | 0.80 | 1.06 | 1.63 |
| 1.2 | 1.00 | 1.46 | 2.32 |
| 1.9 | 1.28 | 1.95 | 3.19 |
| 3.1 | 1.67 | 2.74 | 4.61 |
| 5.0 | 2.14 | 3.93 | 6.46 |
| 7.5 | 2.95 | 5.20 | 9.35 |
| 10.0 | 3.37 | 6.61 | 12.29 |
| 12.5 | 4.29 | 7.73 | 14.77 |
| 15.0 | 4.81 | 9.36 | 17.81 |
| 17.5 | 5.68 | 10.60 | 20.71 |
| 20.0 | 6.20 | 11.72 | 23.57 |

The mean squared displacement of Cu, in Å²:

| Time (ps) | 1060 K | 1210 K | 1360 K |
| --- | --- | --- | --- |
| 0.1 | 0.27 | 0.31 | 0.38 |
| 0.2 | 0.69 | 0.82 | 1.04 |
| 0.3 | 1.02 | 1.24 | 1.65 |
| 0.4 | 1.28 | 1.59 | 2.21 |
| 0.7 | 1.83 | 2.39 | 3.66 |
| 1.2 | 2.51 | 3.38 | 5.79 |
| 1.9 | 3.40 | 4.62 | 8.70 |
| 3.1 | 4.78 | 6.62 | 13.51 |
| 5.0 | 6.83 | 9.79 | 20.85 |
| 7.5 | 9.74 | 14.35 | 30.32 |
| 10.0 | 12.29 | 19.05 | 39.55 |
| 12.5 | 15.11 | 23.65 | 49.43 |
| 15.0 | 18.00 | 28.75 | 60.59 |
| 17.5 | 20.44 | 33.56 | 70.87 |
| 20.0 | 22.73 | 37.97 | 82.37 |

The mean squared displacement of Se, in Å²:

| Time (ps) | 1060 K | 1210 K | 1360 K |
| --- | --- | --- | --- |
| 0.1 | 0.16 | 0.18 | 0.23 |
| 0.2 | 0.36 | 0.43 | 0.58 |
| 0.3 | 0.52 | 0.63 | 0.90 |
| 0.4 | 0.64 | 0.80 | 1.20 |
| 0.7 | 0.86 | 1.15 | 1.91 |
| 1.2 | 1.05 | 1.56 | 2.77 |
| 1.9 | 1.30 | 2.04 | 3.78 |
| 3.1 | 1.67 | 2.84 | 5.33 |
| 5.0 | 2.19 | 3.94 | 7.67 |
| 7.5 | 2.94 | 5.29 | 10.86 |
| 10.0 | 3.49 | 6.66 | 14.16 |
| 12.5 | 4.08 | 7.84 | 17.69 |
| 15.0 | 4.73 | 9.13 | 21.32 |
| 17.5 | 5.34 | 9.91 | 25.10 |
| 20.0 | 5.78 | 10.63 | 28.40 |

D is a sixth of the slope between a tenth and four tenths of the run, with an error from resampling the atoms. The table has it in 10⁻⁵ cm²/s, which is a tenth of an Å²/ps.

| Element | 1060 K | 1210 K | 1360 K |
| --- | --- | --- | --- |
| O | 0.58 ± 0.04 | 0.90 ± 0.07 | 2.33 ± 0.18 |
| Mg | 0.45 ± 0.06 | 0.88 ± 0.08 | 1.89 ± 0.44 |
| Cu | 1.78 ± 0.24 | 3.16 ± 0.49 | 6.83 ± 0.87 |
| Se | 0.40 ± 0.04 | 0.76 ± 0.09 | 2.33 ± 0.32 |

## Ionic conductivity

If the ions moved independently with their nominal charges, σ would be Σ N q² D / (V kT), which is 16.02 S/cm when q is in e, D in Å²/ps, V in Å³ and kT in eV. At 1060 K that is 16.02 × (128 × 2² × 0.0576 + 16 × 2² × 0.0455 + 32 × 1² × 0.1781 + 48 × 4² × 0.0399)/(3791 × 0.0913) = 3.18 S/cm. Ions that are bound in a complex move together and carry less. So the second value uses the growth of the squared total dipole, Σ q r, between 1 and 3 ps, in the place of 6 t Σ N q² D. Its error is from five blocks.

| T (K) | Independent (S/cm) | Dipole's growth over 6 t V (e²/Å ps) | Together (S/cm) |
| --- | --- | --- | --- |
| 1060 | 3.18 ± 0.18 | 5.69e-3 ± 2.12e-3 | 1.00 ± 0.37 |
| 1210 | 4.73 ± 0.31 | 1.02e-2 ± 1.73e-3 | 1.56 ± 0.27 |
| 1360 | 10.78 ± 0.86 | 1.25e-2 ± 1.63e-3 | 1.71 ± 0.22 |

## Viscosity

The viscosity is V/kT times the integral of a shear stress's correlation with itself. Five independent shear stresses were followed, each in two halves of the run, and the error is the standard error of those ten. The table has the integral in mPa s against its upper limit.

| Limit (ps) | 1060 K | 1210 K | 1360 K |
| --- | --- | --- | --- |
| 0.2 | 1.65 ± 0.06 | 1.24 ± 0.05 | 1.21 ± 0.07 |
| 0.4 | 2.28 ± 0.14 | 1.63 ± 0.10 | 1.57 ± 0.09 |
| 0.6 | 2.79 ± 0.22 | 1.96 ± 0.14 | 1.87 ± 0.12 |
| 0.8 | 3.14 ± 0.31 | 2.23 ± 0.18 | 2.11 ± 0.16 |
| 1.0 | 3.51 ± 0.38 | 2.40 ± 0.23 | 2.27 ± 0.20 |
| 1.2 | 3.85 ± 0.45 | 2.59 ± 0.26 | 2.43 ± 0.24 |
| 1.4 | 4.13 ± 0.50 | 2.72 ± 0.27 | 2.57 ± 0.29 |
| 1.6 | 4.35 ± 0.56 | 2.86 ± 0.32 | 2.69 ± 0.33 |
| 1.8 | 4.56 ± 0.61 | 2.90 ± 0.38 | 2.77 ± 0.36 |
| 2.0 | 4.79 ± 0.68 | 2.89 ± 0.45 | 2.75 ± 0.38 |
| 2.2 | 4.99 ± 0.75 | 2.88 ± 0.49 | 2.82 ± 0.44 |
| 2.4 | 5.20 ± 0.83 | 2.92 ± 0.53 | 2.91 ± 0.50 |
| 2.6 | 5.43 ± 0.89 | 2.98 ± 0.58 | 2.99 ± 0.56 |
| 2.8 | 5.64 ± 0.97 | 3.03 ± 0.62 | 3.08 ± 0.64 |
| 3.0 | 5.88 ± 1.03 | 3.06 ± 0.62 | 3.12 ± 0.68 |
| 3.2 | 6.09 ± 1.09 | 3.10 ± 0.65 | 3.01 ± 0.73 |
| 3.4 | 6.34 ± 1.14 | 3.08 ± 0.69 | 3.08 ± 0.76 |
| 3.6 | 6.52 ± 1.24 | 2.99 ± 0.73 | 3.18 ± 0.79 |
| 3.8 | 6.65 ± 1.36 | 2.95 ± 0.74 | 3.23 ± 0.85 |
| 4.0 | 6.84 ± 1.47 | 2.90 ± 0.78 | 3.21 ± 0.90 |

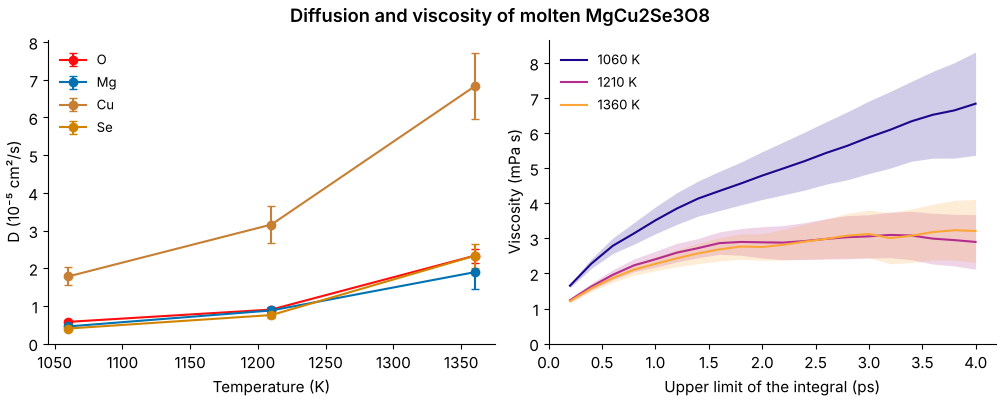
Each element's diffusion coefficient in molten MgCu2Se3O8 against temperature (left), and the Green–Kubo integral of its shear stress with its standard error (right). Its noise grows with the limit, so a viscosity is read from the first stretch that rises by under 15%, if there is one, and leaves out any later drift.

Noise grows with the limit, so the value taken is the mean over the first stretch, from 0.6, 1, 1.4 or 2 ps to twice that, in which the integral rises by under 15%. Half that stretch's change is added to its error in quadrature. Failing such a stretch the last is used, and gives only a lower limit if the rise is larger than the error. At 1060 K it is over 5.85 ± 1.46 mPa s, from 2 to 4 ps. At 1210 K it is 2.90 ± 0.48 mPa s, from 1.4 to 2.8 ps. At 1360 K it is 3.03 ± 0.70 mPa s, from 2 to 4 ps.
